# Thermoelectric transport: CeCr2AgO8, polymorph S1

The bands are VASP's, in r²SCAN, with a Hubbard U where the polymorph has one.

The nominal charges in CeCr2AgO8 are Ce +3, Cr +6, Ag +1 and O -2.

## Thermoelectric transport in CeCr2AgO8 (S1)

The values are those of state S1, which stands for the polymorph. The bands, and any rates of scattering, are those of the calculation of the carriers.

### From the bands alone

The Seebeck coefficient S is the mean entropy that a carrier takes with it, over its charge. It depends on how the time between collisions changes with energy, and not on its size, so with few carriers, all of one kind, the bands nearly settle it. Rigid bands are filled to each doping. Two simple models show how much it hangs on the scattering: one time for all carriers, and a rate in proportion to the density of states, as sound waves give. σ/τ is the conductivity for each second of that one time. A mean S is tr(σS)/tr σ, in which each direction counts by its conductivity, so off-diagonal terms can put it outside the three entries shown. The second model's rate can turn the sign of S, which is that model's doing and no prediction. Where heat excites about as many carriers as the doping gives, electrons and holes cancel in S, which then hangs on the gap and on the ratio of their times.

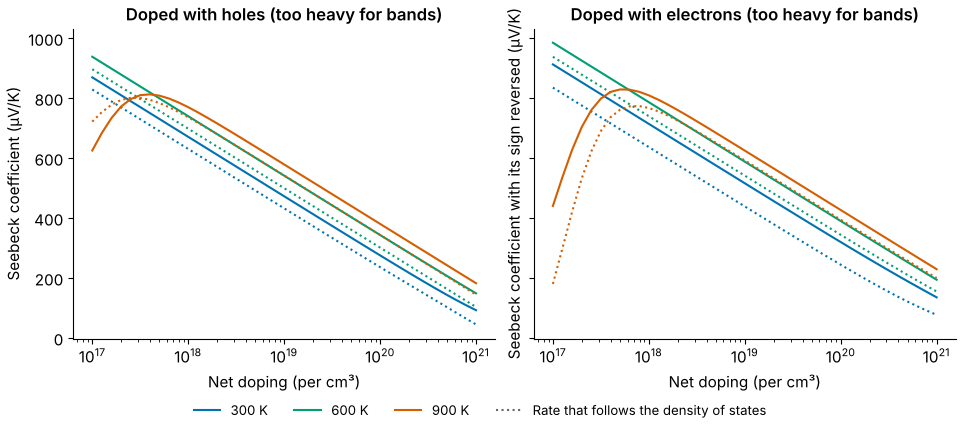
The Seebeck coefficient of CeCr2AgO8 (S1) from its bands alone, for grains side by side. Solid lines give every carrier the same time between collisions, and dotted ones a rate of scattering in proportion to the density of states. Where the carriers are too heavy for bands, the values are only formal.

With holes, which are too heavy for band transport, so that these are formal values, BoltzTraP2's sums give the following, with S in μV/K:

| T (K) | Net doping per cm³ | Fermi level into the band (eV) | S xx | S yy | S zz | Mean S | Mean S in the second model | σ/τ (S/(m s)) |
| --- | --- | --- | --- | --- | --- | --- | --- | --- |
| 300 | 10¹⁷ | −0.205 | +857 | +870 | +914 | +870 | +829 | 6.83×10¹⁴ |
| 300 | 3×10¹⁷ | −0.176 | +763 | +775 | +819 | +775 | +734 | 2.05×10¹⁵ |
| 300 | 10¹⁸ | −0.145 | +659 | +672 | +715 | +671 | +631 | 6.83×10¹⁵ |
| 300 | 3×10¹⁸ | −0.117 | +564 | +577 | +621 | +577 | +536 | 2.05×10¹⁶ |
| 300 | 10¹⁹ | −0.085 | +461 | +473 | +517 | +473 | +433 | 6.81×10¹⁶ |
| 300 | 3×10¹⁹ | −0.056 | +366 | +379 | +424 | +378 | +338 | 2.04×10¹⁷ |
| 300 | 10²⁰ | −0.023 | +262 | +276 | +324 | +276 | +236 | 6.68×10¹⁷ |
| 300 | 3×10²⁰ | +0.012 | +168 | +184 | +239 | +184 | +145 | 1.91×10¹⁸ |
| 300 | 10²¹ | +0.063 | +69 | +91 | +158 | +93 | +45 | 5.27×10¹⁸ |
| 600 | 10¹⁷ | −0.471 | +920 | +936 | +990 | +938 | +897 | 4.13×10¹⁴ |
| 600 | 3×10¹⁷ | −0.414 | +825 | +841 | +895 | +844 | +802 | 1.24×10¹⁵ |
| 600 | 10¹⁸ | −0.352 | +722 | +738 | +791 | +740 | +698 | 4.13×10¹⁵ |
| 600 | 3×10¹⁸ | −0.295 | +627 | +643 | +697 | +645 | +604 | 1.24×10¹⁶ |
| 600 | 10¹⁹ | −0.233 | +523 | +539 | +593 | +542 | +500 | 4.12×10¹⁶ |
| 600 | 3×10¹⁹ | −0.176 | +429 | +445 | +498 | +447 | +405 | 1.23×10¹⁷ |
| 600 | 10²⁰ | −0.112 | +325 | +341 | +395 | +344 | +302 | 4.04×10¹⁷ |
| 600 | 3×10²⁰ | −0.052 | +231 | +247 | +301 | +250 | +207 | 1.16×10¹⁸ |
| 600 | 10²¹ | +0.021 | +128 | +145 | +197 | +149 | +103 | 3.32×10¹⁸ |
| 900 | 10¹⁷ | −0.740 | +462 | +665 | +399 | +625 | +722 | 4.12×10¹⁴ |
| 900 | 3×10¹⁷ | −0.674 | +745 | +808 | +773 | +808 | +802 | 8.35×10¹⁴ |
| 900 | 10¹⁸ | −0.584 | +749 | +767 | +803 | +770 | +736 | 2.58×10¹⁵ |
| 900 | 3×10¹⁸ | −0.500 | +665 | +679 | +722 | +682 | +646 | 7.68×10¹⁵ |
| 900 | 10¹⁹ | −0.406 | +563 | +576 | +620 | +579 | +542 | 2.56×10¹⁶ |
| 900 | 3×10¹⁹ | −0.321 | +468 | +481 | +526 | +484 | +448 | 7.64×10¹⁶ |
| 900 | 10²⁰ | −0.227 | +365 | +377 | +422 | +381 | +344 | 2.52×10¹⁷ |
| 900 | 3×10²⁰ | −0.139 | +270 | +283 | +327 | +286 | +249 | 7.30×10¹⁷ |
| 900 | 10²¹ | −0.038 | +166 | +179 | +222 | +183 | +144 | 2.17×10¹⁸ |

With four different tenths of the k-points left out of the fit, the mean S at 300 K and 10¹⁹ holes per cm³ is +473.1, +472.6, +472.8 and +472.6.

With electrons, which are too heavy for band transport, so that these are formal values, BoltzTraP2's sums give the following, with S in μV/K:

| T (K) | Net doping per cm³ | Fermi level into the band (eV) | S xx | S yy | S zz | Mean S | Mean S in the second model | σ/τ (S/(m s)) |
| --- | --- | --- | --- | --- | --- | --- | --- | --- |
| 300 | 10¹⁷ | −0.216 | −923 | −949 | −889 | −913 | −835 | 4.71×10¹⁴ |
| 300 | 3×10¹⁷ | −0.187 | −828 | −854 | −794 | −818 | −741 | 1.41×10¹⁵ |
| 300 | 10¹⁸ | −0.156 | −724 | −750 | −690 | −714 | −637 | 4.71×10¹⁵ |
| 300 | 3×10¹⁸ | −0.128 | −630 | −656 | −596 | −620 | −542 | 1.41×10¹⁶ |
| 300 | 10¹⁹ | −0.097 | −526 | −552 | −492 | −516 | −439 | 4.70×10¹⁶ |
| 300 | 3×10¹⁹ | −0.068 | −432 | −457 | −398 | −422 | −345 | 1.40×10¹⁷ |
| 300 | 10²⁰ | −0.036 | −330 | −354 | −296 | −320 | −244 | 4.57×10¹⁷ |
| 300 | 3×10²⁰ | −0.005 | −241 | −260 | −205 | −230 | −158 | 1.30×10¹⁸ |
| 300 | 10²¹ | +0.035 | −147 | −159 | −111 | −135 | −77 | 3.66×10¹⁸ |
| 600 | 10¹⁷ | −0.498 | −993 | −1000 | −972 | −985 | −938 | 2.64×10¹⁴ |
| 600 | 3×10¹⁷ | −0.441 | −898 | −906 | −877 | −890 | −844 | 7.92×10¹⁴ |
| 600 | 10¹⁸ | −0.379 | −794 | −802 | −774 | −787 | −740 | 2.64×10¹⁵ |
| 600 | 3×10¹⁸ | −0.322 | −700 | −707 | −679 | −692 | −645 | 7.92×10¹⁵ |
| 600 | 10¹⁹ | −0.260 | −596 | −604 | −575 | −588 | −542 | 2.64×10¹⁶ |
| 600 | 3×10¹⁹ | −0.203 | −501 | −509 | −481 | −494 | −447 | 7.89×10¹⁶ |
| 600 | 10²⁰ | −0.140 | −398 | −405 | −377 | −390 | −344 | 2.60×10¹⁷ |
| 600 | 3×10²⁰ | −0.081 | −304 | −310 | −284 | −296 | −252 | 7.59×10¹⁷ |
| 600 | 10²¹ | −0.013 | −201 | −206 | −184 | −194 | −155 | 2.31×10¹⁸ |
| 900 | 10¹⁷ | −0.774 | −500 | −209 | −667 | −441 | −180 | 3.38×10¹⁴ |
| 900 | 3×10¹⁷ | −0.708 | −794 | −699 | −852 | −792 | −678 | 6.14×10¹⁴ |
| 900 | 10¹⁸ | −0.618 | −812 | −807 | −815 | −810 | −767 | 1.84×10¹⁵ |
| 900 | 3×10¹⁸ | −0.534 | −730 | −736 | −727 | −727 | −694 | 5.48×10¹⁵ |
| 900 | 10¹⁹ | −0.440 | −628 | −635 | −624 | −625 | −592 | 1.82×10¹⁶ |
| 900 | 3×10¹⁹ | −0.355 | −533 | −541 | −529 | −531 | −498 | 5.46×10¹⁶ |
| 900 | 10²⁰ | −0.261 | −430 | −437 | −426 | −427 | −395 | 1.81×10¹⁷ |
| 900 | 3×10²⁰ | −0.174 | −335 | −342 | −332 | −332 | −301 | 5.32×10¹⁷ |
| 900 | 10²¹ | −0.075 | −231 | −239 | −231 | −229 | −200 | 1.67×10¹⁸ |

With four different tenths of the k-points left out of the fit, the mean S at 300 K and 10¹⁹ electrons per cm³ is −518.5, −515.7, −515.2 and −515.9.

### Limits

The error bar on a Seebeck coefficient from the bands alone is its largest change when a tenth of the k-points is left out of the fit. That covers the sampling alone, and not the functional or the model. Spin–orbit coupling is left out of S1, though heavy elements make up much of a band edge in the run that relaxed the cell, so that side's mass is uncertain. U − J is 4.9 eV on Ce f, as fixed by matching HSE06's gap in this compound. The moments were started parallel, as in the lowest of the calculated orders that fit this cell, and the cell ended with 2.0 μB. That state is kept at every temperature. That parts the two spins' edges by 4 meV for holes and 13 meV for electrons. Once heat disorders the moments both spins would count alike, which can double a band's effective density of states and add up to (k/e) ln 2 to the size of its Seebeck coefficient. Spin–orbit coupling is left out, though it's strong in the open f shell of Ce. So the moments are of spin alone, and wherever f states carry the current these values may be off by far more than their error bars. Any open shell's filling is the one in which the run settled, and wasn't compared with others. These Seebeck coefficients rest on the bands of that one filling, so they're less sure than their bars. No power factor is given. Moments that heat has disordered would scatter the carriers and change their bands, which this calculation leaves out. The holes are so heavy that they may hop, and the Seebeck coefficient of a band then doesn't apply. The electrons are so heavy that they may hop, and the Seebeck coefficient of a band then doesn't apply. The bands are taken as rigid, and as they are at 0 K. Whether the crystal can be doped so far, or survives these temperatures, isn't decided here.
